# Phonon polaritons: Mn5Co3F26, polymorph F2

The nominal charges in Mn5Co3F26 are Mn +4, Co +2 and F -1.

The state of this polymorph that was run is F2-14.

The modes are from r²SCAN+rVV10 with a Hubbard U of 5.87 eV on Co and 5.44 eV on Mn, and the response to a field from HSE06, in our DFT code. The log of the vibrations tells of the spins and the U.

Light and a polar vibration of the same frequency mix into a phonon polariton. Its wave vector is k = 2πν√ε(ν), where ε(ν) is ε∞ plus each mode's S/(ν₀² − ν²). The strengths S follow from the Born charges and the modes, and are printed in the log of the infrared spectrum.

With ε∞ of 2.937, 2.999 and 2.930 along x, y and z, and without damping, these give the following. A dash marks a negative permittivity, at which no wave travels. Only the diagonal is used, which is approximate in a crystal of this low symmetry.

| cm⁻¹ | ε xx | ε yy | ε zz | k/2π along x, y, z's fields (cm⁻¹) |
| --- | --- | --- | --- | --- |
| 10.4 | 6.08 | 6.88 | 5.37 | 26 27 24 |
| 20.4 | 6.10 | 6.92 | 5.38 | 50 54 47 |
| 30.4 | 6.13 | 7.01 | 5.40 | 75 80 71 |
| 40.4 | 6.23 | 6.95 | 5.45 | 101 107 94 |
| 50.4 | 6.37 | 31.41 | 6.66 | 127 282 130 |
| 60.4 | 6.21 | 6.99 | 5.44 | 151 160 141 |
| 70.4 | 6.23 | 6.85 | 5.50 | 176 184 165 |
| 80.4 | 5.79 | 7.10 | 5.60 | 194 214 190 |
| 90.4 | 6.44 | 7.35 | 5.71 | 229 245 216 |
| 100.4 | 7.25 | 7.71 | 5.95 | 270 279 245 |
| 110.4 | 6.50 | 7.87 | 4.74 | 282 310 240 |
| 120.4 | 6.96 | 8.36 | 5.96 | 318 348 294 |
| 130.4 | 6.53 | 9.30 | 6.02 | 333 398 320 |
| 140.4 | 6694.67 | 34035.35 | 102.25 | 11488 25902 1420 |
| 150.4 | 7.46 | 8.80 | 11.18 | 411 446 503 |
| 160.4 | 5.48 | 9.15 | 6.43 | 375 485 407 |
| 170.4 | 6.75 | 11.48 | 6.34 | 443 577 429 |
| 180.4 | 12.78 | 303.46 | 87.05 | 645 3143 1683 |
| 190.4 | 10.10 | 12.80 | -16.05 | 605 681 – |
| 200.4 | 28.63 | 38.81 | 3.25 | 1072 1248 361 |
| 210.4 | 11.50 | 4.70 | 22.62 | 713 456 1001 |
| 220.4 | -74.04 | -2.68 | 3.77 | – – 428 |
| 230.4 | -6.08 | 5.53 | -2.16 | – 542 – |
| 240.4 | 78.45 | 3.10 | 19.10 | 2129 423 1051 |
| 250.4 | -8.78 | 8.15 | 9.36 | – 715 766 |
| 260.4 | 5.28 | -2.44 | -0.08 | 598 – – |
| 270.4 | -2.51 | -2.92 | 0.82 | – – 246 |
| 280.4 | -13.64 | 3.17 | 0.23 | – 499 135 |
| 290.4 | 2.74 | -5.92 | 24.33 | 481 – 1432 |
| 300.4 | 2.43 | 0.18 | 2.47 | 469 128 473 |
| 310.4 | 2.83 | 1.67 | 3.70 | 522 401 597 |
| 320.4 | 3.34 | 2.58 | 3.98 | 585 515 639 |
| 330.4 | 3.92 | 3.29 | 4.07 | 654 599 667 |
| 340.4 | 4.15 | 3.89 | 3.50 | 693 671 637 |
| 350.4 | 6.22 | 4.83 | 5.03 | 874 770 785 |
| 360.4 | 7.99 | 6.69 | 5.10 | 1018 932 814 |
| 370.4 | 10.36 | 4.79 | 6.31 | 1192 811 931 |
| 380.4 | 6.04 | -2.94 | 7.66 | 935 – 1053 |
| 390.4 | 5.10 | 7.98 | 0.40 | 881 1103 246 |
| 400.4 | -1.00 | -31.19 | 2.13 | – – 584 |
| 410.4 | 7.46 | 2.79 | 5.94 | 1121 686 1001 |
| 420.4 | 2.03 | 3.17 | 3.84 | 599 748 824 |
| 430.4 | 3.23 | 3.87 | 4.50 | 774 847 913 |
| 440.4 | 3.84 | 4.36 | 4.90 | 863 919 975 |
| 450.4 | 4.29 | 4.78 | 5.26 | 933 985 1033 |
| 460.4 | 4.70 | 5.15 | 5.64 | 998 1045 1093 |
| 470.4 | 5.11 | 5.59 | 6.07 | 1063 1112 1159 |
| 480.4 | 5.55 | 6.07 | 6.63 | 1132 1184 1237 |
| 490.4 | 6.12 | 6.76 | 7.76 | 1213 1275 1367 |
| 500.4 | 6.45 | 6.78 | 13.24 | 1271 1303 1821 |
| 510.4 | 7.26 | 7.80 | 7.72 | 1375 1425 1418 |
| 520.4 | 8.34 | 9.07 | 9.89 | 1503 1568 1636 |
| 530.4 | 10.00 | 10.99 | 13.95 | 1677 1758 1981 |
| 540.4 | 13.62 | 14.80 | 40.01 | 1995 2079 3418 |
| 550.4 | 86.45 | 28.86 | 18.19 | 5118 2957 2348 |
| 560.4 | 88.13 | -10.94 | 32.78 | 5261 – 3209 |
| 570.4 | 16.83 | 25.82 | 8.24 | 2340 2898 1637 |
| 580.4 | 20.57 | -17.71 | -1.63 | 2632 – – |
| 590.4 | -3.11 | -2.09 | 5.32 | – – 1362 |
| 600.4 | -13.29 | 5.70 | 3.42 | – 1433 1111 |
| 610.4 | -15.52 | 30.81 | 1.35 | – 3388 710 |
| 620.4 | 24.71 | -10.65 | 35.52 | 3084 – 3698 |
| 630.4 | -9.64 | -13.78 | -10.32 | – – – |
| 640.4 | -6.26 | -8.52 | -4.61 | – – – |
| 650.4 | -3.15 | -4.46 | -2.21 | – – – |
| 660.4 | -1.99 | -3.02 | -0.96 | – – – |
| 670.4 | -1.18 | -2.10 | -0.08 | – – – |
| 680.4 | -0.53 | -1.43 | 0.66 | – – 552 |
| 690.4 | 0.15 | -0.93 | 1.39 | 268 – 815 |
| 700.4 | 2.94 | -0.52 | 2.51 | 1200 – 1110 |
| 710.4 | 0.67 | -0.19 | 4.58 | 580 – 1521 |
| 720.4 | -1.79 | 0.01 | -1.05 | – 78 – |
| 730.4 | -0.14 | 0.33 | 11.49 | – 418 2475 |
| 740.4 | 0.28 | 0.43 | -4.10 | 391 488 – |
| 750.4 | 0.54 | 0.62 | -0.93 | 552 593 – |
| 760.4 | 0.74 | 0.83 | 3.88 | 656 692 1498 |
| 770.4 | 0.89 | 0.90 | -0.22 | 728 732 – |
| 780.4 | 1.03 | 1.03 | 0.31 | 790 790 438 |
| 790.4 | 1.14 | 1.13 | 0.62 | 844 841 622 |
| 800.4 | 1.24 | 1.23 | 0.84 | 892 888 732 |
| 810.4 | 1.33 | 1.32 | 1.01 | 935 930 813 |
| 820.4 | 1.41 | 1.40 | 1.15 | 975 970 879 |
| 830.4 | 1.49 | 1.47 | 1.27 | 1012 1007 934 |
| 840.4 | 1.55 | 1.54 | 1.37 | 1047 1042 983 |
| 850.4 | 1.61 | 1.60 | 1.46 | 1081 1076 1026 |
| 860.4 | 1.67 | 1.66 | 1.53 | 1112 1108 1066 |
| 870.4 | 1.72 | 1.71 | 1.61 | 1143 1139 1103 |
| 880.4 | 1.77 | 1.76 | 1.67 | 1172 1169 1137 |
| 890.4 | 1.82 | 1.81 | 1.73 | 1200 1197 1170 |
| 900.4 | 1.86 | 1.85 | 1.78 | 1228 1225 1201 |
| 910.4 | 1.90 | 1.89 | 1.83 | 1254 1252 1231 |
| 920.4 | 1.93 | 1.93 | 1.87 | 1280 1279 1260 |
| 930.4 | 1.97 | 1.97 | 1.92 | 1306 1305 1288 |
| 940.4 | 2.00 | 2.00 | 1.95 | 1331 1330 1314 |
| 950.4 | 2.03 | 2.03 | 1.99 | 1355 1355 1341 |
| 960.4 | 2.06 | 2.06 | 2.02 | 1379 1380 1366 |

Where some of the whole tensor's principal values are negative and others positive the crystal is hyperbolic, and guides light on cones. These are the ranges over which the number of negative values stays the same, leaving out those narrower than 3 cm⁻¹:

| From (cm⁻¹) | To (cm⁻¹) | Signs |
| --- | --- | --- |
| 206 | 212 | one principal value negative |
| 215 | 219 | one principal value negative |
| 220 | 224 | one principal value negative |
| 236 | 239 | one principal value negative |
| 249 | 254 | one principal value negative |
| 258 | 266 | one principal value negative |
| 269 | 277 | one principal value negative |
| 295 | 298 | one principal value negative |
| 373 | 376 | one principal value negative |
| 402 | 405 | one principal value negative |
| 412 | 418 | one principal value negative |
| 543 | 550 | one principal value negative |
| 551 | 556 | one principal value negative |
| 556 | 561 | two negative |
| 563 | 568 | one principal value negative |
| 572 | 575 | one principal value negative |
| 575 | 579 | one principal value negative |
| 582 | 587 | two negative |
| 588 | 592 | two negative |
| 592 | 596 | one principal value negative |
| 598 | 602 | one principal value negative |
| 607 | 614 | one principal value negative |
| 617 | 624 | two negative |
| 624 | 640 | all three negative |
| 640 | 665 | all three negative |
| 665 | 694 | two negative |
| 695 | 702 | one principal value negative |
| 702 | 711 | two negative |
| 711 | 717 | one principal value negative |
| 718 | 733 | one principal value negative |
| 734 | 756 | one principal value negative |
| 761 | 774 | one principal value negative |

A flat face binds a surface polariton near where ε rises through −1, and a small sphere resonates where it rises through −2. Taking each axis as if it were isotropic, and leaving out crossings that lie within 1 cm⁻¹ of a mode with strength along that axis:

| Axis | ε = −1 (cm⁻¹) | ε = −2 (cm⁻¹) |
| --- | --- | --- |
| x | 231, 242, 246, 253, 272, 282, 306, 365, 375, 415, 552, 567, 574, 585, 591, 602, 673, 705, 723 | 231, 242, 252, 271, 281, 375, 414, 552, 567, 573, 584, 591, 602, 660, 704, 720 |
| y | 184, 205, 209, 218, 235, 237, 261, 271, 296, 381, 404, 563, 591, 689 | 205, 209, 218, 234, 237, 261, 271, 381, 403, 563, 590, 672 |
| z | 191, 212, 231, 260, 267, 292, 390, 549, 554, 567, 573, 581, 583, 600, 610, 618, 660, 720, 750, 765 | 191, 212, 259, 267, 292, 389, 549, 554, 566, 573, 580, 583, 600, 610, 618, 652, 720, 745, 763 |

With a break of under 0.5 cm⁻¹ taken as none, the widest band in which ε is under −1 is 621.7–673.0 cm⁻¹ along x, 624.3–688.8 cm⁻¹ along y and 621.7–660.0 cm⁻¹ along z. Such a band can end within 1 cm⁻¹ of a mode, and so at a crossing that the table leaves out.

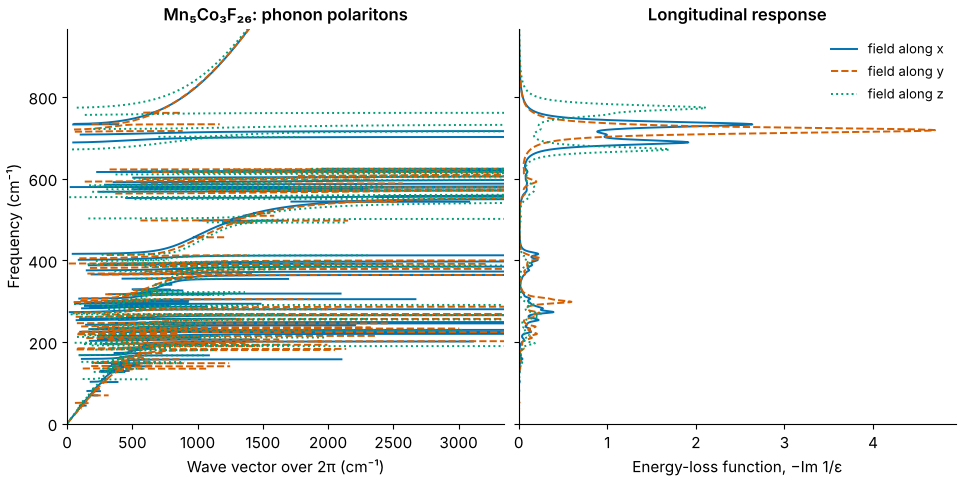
Left: the dispersion of light in polymorph F2 of Mn5Co3F26, without damping, for a field along each Cartesian axis. No wave travels where a curve is missing. Right: the energy-loss function with the assumed widths, which peaks at the longitudinal frequencies.

The widest ranges over which it is hyperbolic without a break, on a grid with steps of 0.16 cm⁻¹, are 665–756, 572–596 and 607–624 cm⁻¹.
